# The search for the structures of MoXeO3

The nominal charges in MoXeO3 are Mo +4, Xe +2 and O -2. A search relaxed 31544 starts, in cells of up to 60 atoms, and found 1715 distinct states, numbered from the lowest. These energies come from a learned interatomic potential, not from DFT, and are for static structures at zero pressure. They are in meV per atom above the lowest state. A structure is given by its space group, its conventional cell in Å and degrees, and one atom of each site, with its Wyckoff position and fractional coordinates. Wave vectors and meshes refer to the primitive cell that was calculated, which isn't always the one printed. An atom's neighbours are those within 1.2 times the distance of its nearest, with each distance scaled by the two atoms' covalent radii, and any within the sum of those radii.

## The course of the search

Of the states, 82 lie within 5 meV/atom of the lowest, 191 within 10, 271 within 25, 388 within 50 and 1203 within 100. After the first search, 3 more lineages each began from starts of their own, and then all were merged. Before the merger the first search ended at 0.0 meV/atom, and the others at 0.0, 0.0 and +0.1. No start reached the lowest state directly: it came from changing or reordering another. Within 50 meV/atom of it, starts reached 388 states, 192 of them only once and 31 twice. By the Chao1 estimate about 573 more in that range were missed.

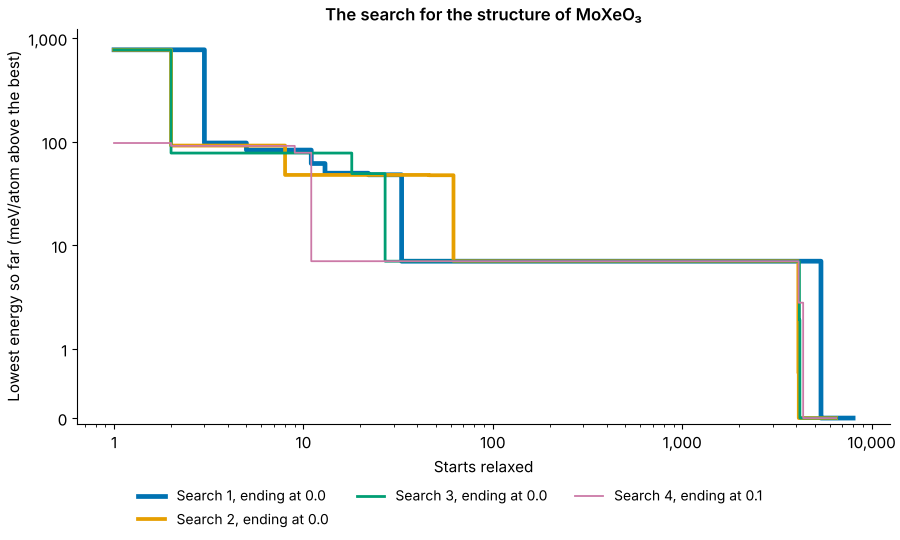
The lowest energy against the number of starts in 4 independent searches, which ended at 0.0, 0.0, 0.0 and 0.1 meV/atom above the lowest state. The curves use each state's final energy, so a curve can fall below the end that its search recorded. They were then merged, and 3,960 more starts, not shown, found nothing lower. The energy axis is linear up to 1 meV/atom and logarithmic above.

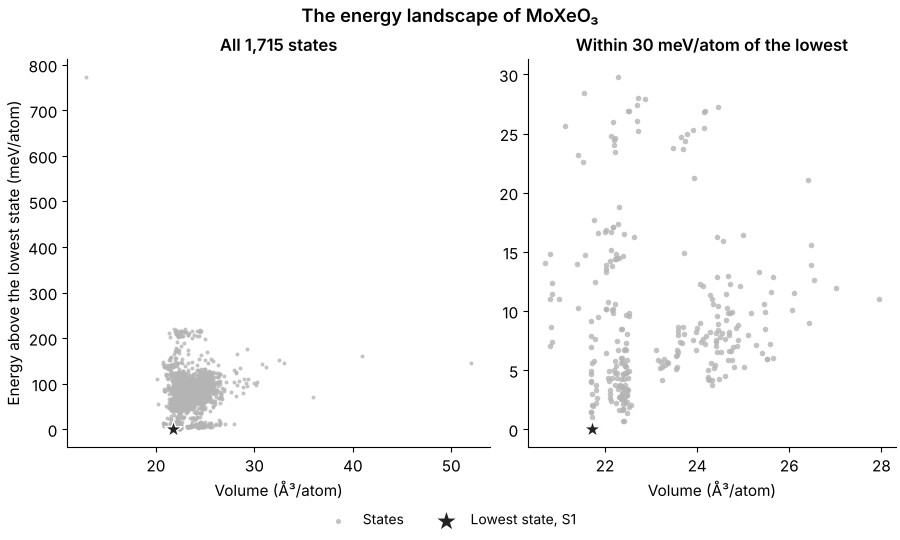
The energy and volume of the 1,715 states that the search relaxed fully, of which 287 lie within 30 meV/atom of the lowest. The lowest, S1, has space group P21/m and 21.72 Å³/atom. Only the lower starts were followed to the end, so high states are under-counted.

## The low-lying structures

S1, with 30 atoms in the cell that was calculated:
P21/m; a 3.978, b 11.067, c 14.804, α 90.0, β 91.1, γ 90.0
Mo 4f 0.917 0.416 0.594
Mo 2e 0.081 0.250 0.404
Xe 2e 0.994 0.250 0.922
Xe 4f 0.509 0.431 0.138
O 4f 0.978 0.411 0.706
O 2e 0.018 0.250 0.292
O 4f 0.483 0.416 0.582
O 2e 0.515 0.250 0.416
O 2e 0.001 0.250 0.557
O 4f 0.998 0.417 0.439
Mo has 4 O at 1.67–1.95 Å.
Volume 21.72 Å³/atom. Energy 0.0 meV/atom.
By those neighbours, the Mo polyhedra share corners with one another and form chains; no two Xe share an anion. All the bonds between cations and anions together form isolated groups and chains.

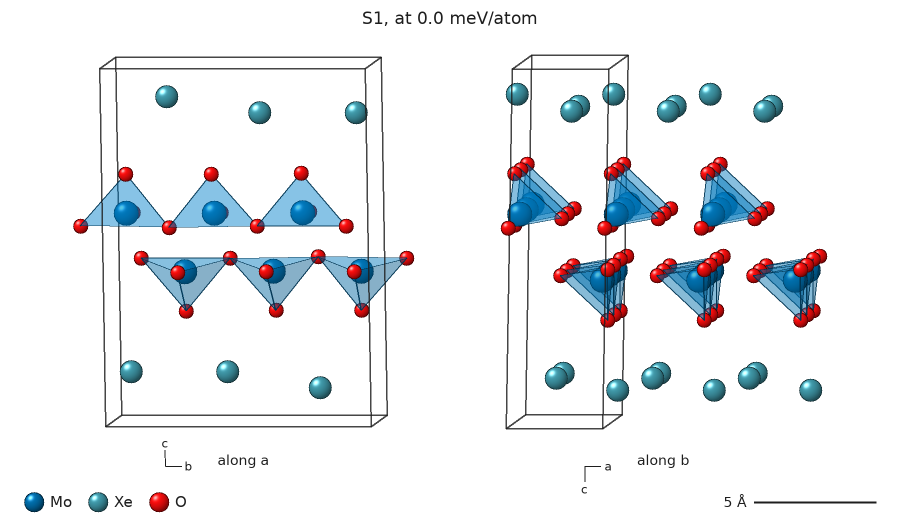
S1, at 0.0 meV/atom, seen along a (left) and along b (right), with its conventional cell outlined. Polyhedra are drawn round Mo.

S2, with 20 atoms in the cell that was calculated:
P-1; a 3.976, b 7.357, c 15.412, α 96.2, β 91.2, γ 90.0
Mo 2i 0.582 0.104 0.908
Mo 2i 0.582 0.605 0.908
Xe 2i 0.507 0.782 0.592
Xe 2i 0.009 0.297 0.652
O 2i 0.519 0.075 0.800
O 2i 0.016 0.107 0.920
O 2i 0.497 0.862 0.943
O 2i 0.521 0.585 0.800
O 2i 0.016 0.607 0.920
O 2i 0.497 0.362 0.942
Mo has 4 O at 1.67–1.95 Å.
Volume 22.40 Å³/atom. Energy +0.7 meV/atom.
By those neighbours, the Mo polyhedra share corners with one another and form chains; no two Xe share an anion. All the bonds between cations and anions together form isolated groups and chains.

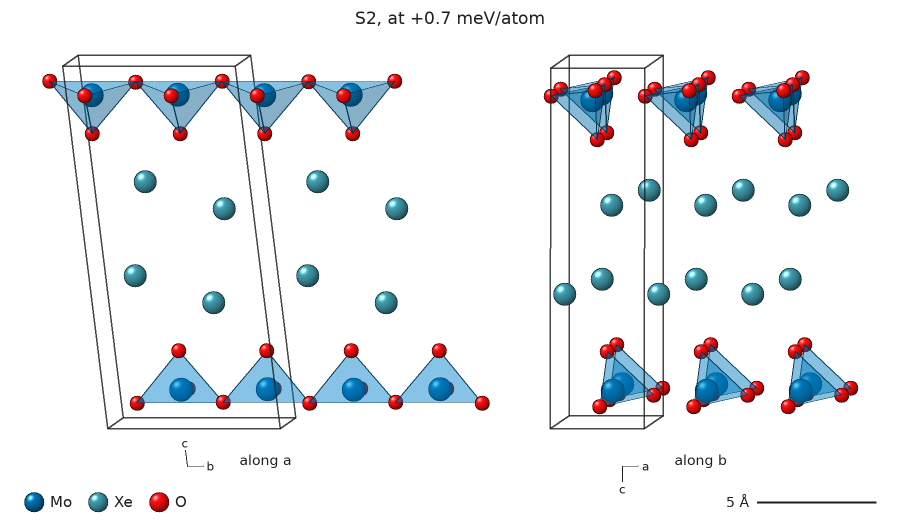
S2, at +0.7 meV/atom, seen along a (left) and along b (right), with its conventional cell outlined. Polyhedra are drawn round Mo.

S3, with 20 atoms in the cell that was calculated:
P-1; a 3.975, b 7.358, c 15.474, α 98.3, β 91.0, γ 90.0
Mo 2i 0.583 0.598 0.908
Mo 2i 0.417 0.903 0.092
Xe 2i 0.508 0.753 0.593
Xe 2i 0.989 0.731 0.349
O 2i 0.523 0.569 0.800
O 2i 0.479 0.940 0.200
O 2i 0.017 0.601 0.920
O 2i 0.983 0.899 0.080
O 2i 0.498 0.858 0.943
O 2i 0.503 0.643 0.058
Mo has 4 O at 1.67–1.95 Å.
Volume 22.39 Å³/atom. Energy +0.7 meV/atom.
By those neighbours, the Mo polyhedra share corners with one another and form chains; no two Xe share an anion. All the bonds between cations and anions together form isolated groups and chains.

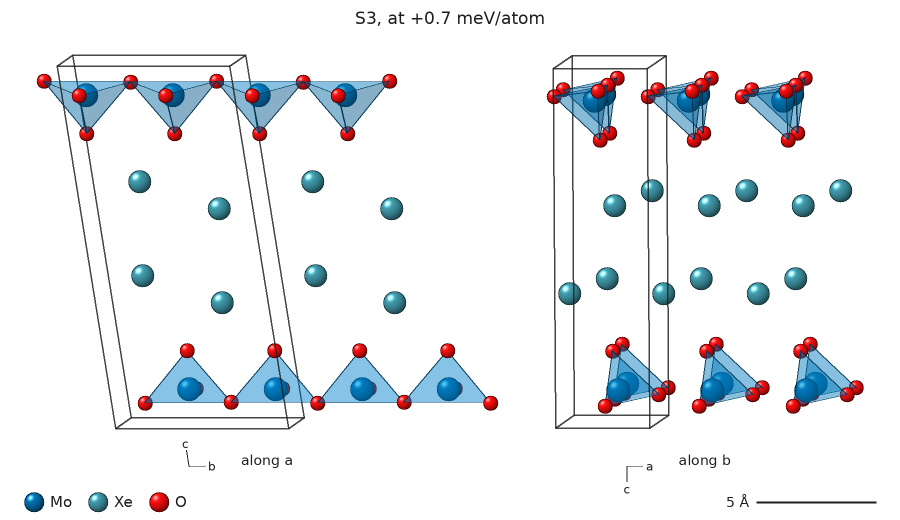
S3, at +0.7 meV/atom, seen along a (left) and along b (right), with its conventional cell outlined. Polyhedra are drawn round Mo.

S4, with 60 atoms in the cell that was calculated:
P1; a 3.970, b 18.507, c 18.511, α 73.4, β 89.3, γ 89.3
Mo 0.591 0.258 0.337
Mo 0.426 0.080 0.325
Mo 0.589 0.092 0.503
Mo 0.426 0.914 0.493
Mo 0.428 0.927 0.672
Mo 0.427 0.748 0.659
Mo 0.589 0.758 0.837
Mo 0.426 0.580 0.825
Mo 0.591 0.592 0.002
Mo 0.424 0.414 0.993
Mo 0.590 0.426 0.171
Mo 0.424 0.248 0.159
Xe 0.507 0.339 0.584
Xe 0.993 0.038 0.102
Xe 0.004 0.150 0.713
Xe 0.996 0.856 0.283
Xe 0.005 0.968 0.895
Xe 0.503 0.667 0.412
Xe 0.507 0.838 0.084
Xe 0.996 0.538 0.602
Xe 0.018 0.649 0.213
Xe 0.993 0.356 0.783
Xe 0.018 0.468 0.394
Xe 0.495 0.167 0.912
O 0.532 0.311 0.395
O 0.486 0.024 0.270
O 0.025 0.252 0.331
O 0.991 0.086 0.331
O 0.506 0.156 0.402
O 0.509 0.181 0.259
O 0.529 0.150 0.556
O 0.486 0.855 0.439
O 0.023 0.086 0.497
O 0.992 0.920 0.499
O 0.502 0.992 0.570
O 0.510 0.014 0.426
O 0.480 0.982 0.728
O 0.486 0.694 0.600
O 0.993 0.921 0.666
O 0.992 0.753 0.665
O 0.502 0.825 0.737
O 0.501 0.849 0.595
O 0.529 0.811 0.895
O 0.487 0.524 0.769
O 0.024 0.752 0.830
O 0.992 0.586 0.831
O 0.507 0.656 0.901
O 0.511 0.681 0.759
O 0.532 0.650 0.056
O 0.483 0.356 0.940
O 0.026 0.585 0.997
O 0.989 0.420 0.999
O 0.506 0.492 0.070
O 0.510 0.514 0.926
O 0.529 0.482 0.227
O 0.483 0.195 0.101
O 0.024 0.420 0.165
O 0.989 0.254 0.165
O 0.506 0.325 0.237
O 0.508 0.349 0.095
Mo has 4 O at 1.67–1.95 Å.
Volume 21.73 Å³/atom. Energy +1.0 meV/atom.
By those neighbours, the Mo polyhedra share corners with one another and form chains; no two Xe share an anion. All the bonds between cations and anions together form isolated groups and chains.

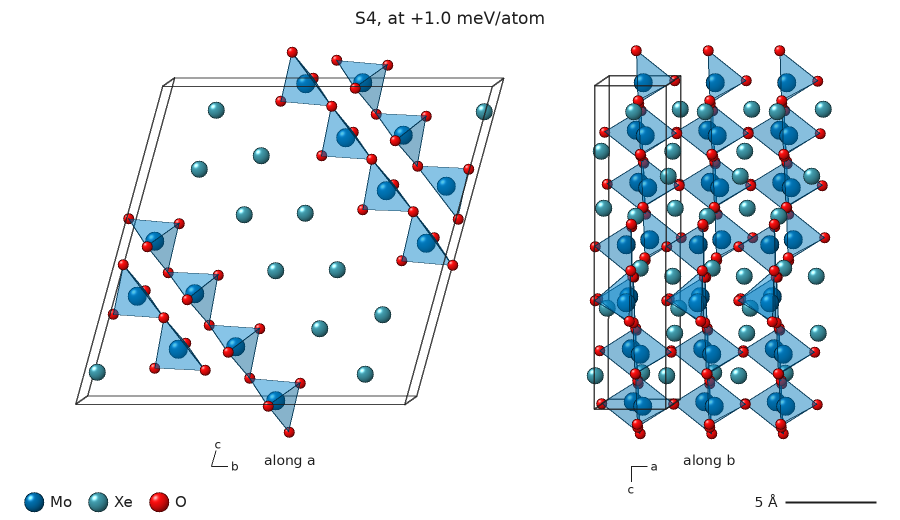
S4, at +1.0 meV/atom, seen along a (left) and along b (right), with its conventional cell outlined. Polyhedra are drawn round Mo.

S5, with 40 atoms in the cell that was calculated:
P1; a 3.973, b 7.361, c 30.828, α 92.3, β 93.1, γ 90.0
Mo 0.514 0.188 0.955
Mo 0.524 0.317 0.545
Mo 0.514 0.688 0.955
Mo 0.525 0.817 0.545
Mo 0.663 0.052 0.454
Mo 0.375 0.453 0.046
Mo 0.664 0.552 0.454
Mo 0.375 0.954 0.046
Xe 0.666 0.090 0.699
Xe 0.368 0.415 0.802
Xe 0.135 0.590 0.676
Xe 0.902 0.915 0.824
Xe 0.502 0.230 0.204
Xe 0.055 0.280 0.326
Xe 0.985 0.724 0.174
Xe 0.540 0.774 0.296
O 0.437 0.181 0.901
O 0.599 0.325 0.599
O 0.949 0.189 0.961
O 0.088 0.316 0.539
O 0.434 0.441 0.972
O 0.604 0.064 0.528
O 0.438 0.678 0.901
O 0.601 0.827 0.599
O 0.950 0.689 0.961
O 0.089 0.816 0.540
O 0.434 0.941 0.972
O 0.605 0.564 0.528
O 0.587 0.038 0.400
O 0.451 0.457 0.100
O 0.099 0.053 0.460
O 0.939 0.452 0.041
O 0.583 0.305 0.471
O 0.454 0.200 0.029
O 0.588 0.548 0.400
O 0.451 0.967 0.100
O 0.099 0.553 0.460
O 0.939 0.952 0.041
O 0.584 0.805 0.471
O 0.455 0.700 0.030
Mo has 4 O at 1.67–1.95 Å.
Volume 22.49 Å³/atom. Energy +1.4 meV/atom.
By those neighbours, the Mo polyhedra share corners with one another and form chains; no two Xe share an anion. All the bonds between cations and anions together form isolated groups and chains.

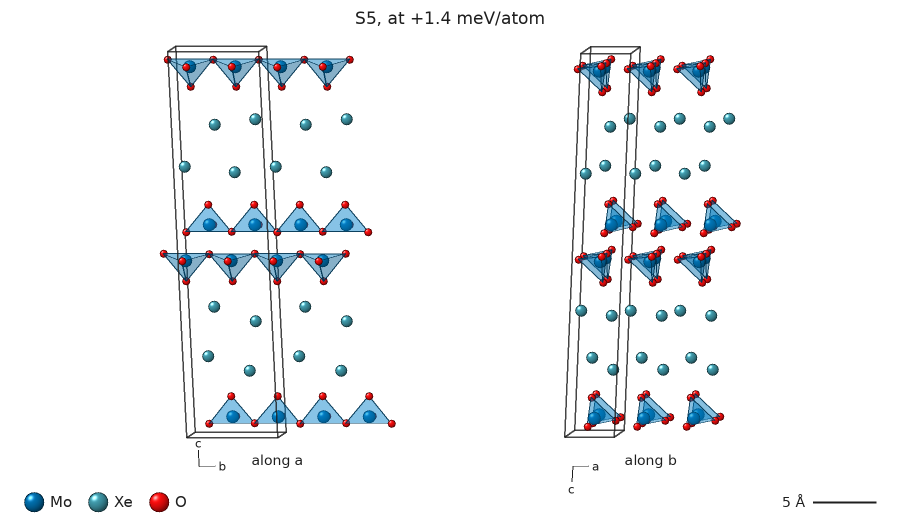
S5, at +1.4 meV/atom, seen along a (left) and along b (right), with its conventional cell outlined. Polyhedra are drawn round Mo.

S6, with 30 atoms in the cell that was calculated:
P1; a 3.964, b 11.052, c 14.860, α 90.1, β 90.4, γ 90.0
Mo 0.900 0.436 0.589
Mo 0.063 0.271 0.398
Mo 0.065 0.105 0.590
Mo 0.901 0.937 0.400
Mo 0.903 0.770 0.592
Mo 0.066 0.606 0.402
Xe 0.977 0.271 0.917
Xe 0.496 0.452 0.134
Xe 0.490 0.952 0.857
Xe 0.472 0.089 0.133
Xe 0.467 0.589 0.856
Xe 0.984 0.770 0.073
O 0.956 0.431 0.700
O 0.004 0.271 0.287
O 0.466 0.437 0.576
O 0.498 0.271 0.410
O 0.988 0.270 0.552
O 0.980 0.438 0.434
O 0.013 0.111 0.701
O 0.952 0.931 0.289
O 0.499 0.104 0.577
O 0.466 0.937 0.413
O 0.977 0.938 0.557
O 0.989 0.104 0.434
O 0.962 0.771 0.703
O 0.010 0.610 0.290
O 0.468 0.770 0.580
O 0.500 0.605 0.414
O 0.986 0.603 0.556
O 0.978 0.771 0.439
Mo has 4 O at 1.67–1.95 Å.
Volume 21.70 Å³/atom. Energy +1.4 meV/atom.
By those neighbours, the Mo polyhedra share corners with one another and form chains; no two Xe share an anion. All the bonds between cations and anions together form isolated groups and chains.

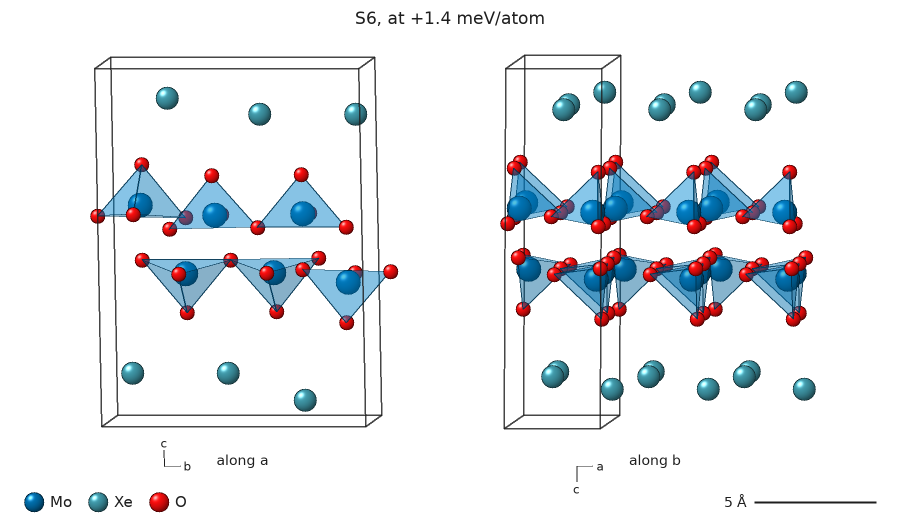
S6, at +1.4 meV/atom, seen along a (left) and along b (right), with its conventional cell outlined. Polyhedra are drawn round Mo.

S7, with 30 atoms in the cell that was calculated:
P1; a 3.963, b 11.052, c 14.859, α 90.0, β 90.1, γ 90.0
Mo 0.467 0.927 0.593
Mo 0.468 0.762 0.401
Mo 0.632 0.596 0.591
Mo 0.466 0.427 0.403
Mo 0.469 0.262 0.595
Mo 0.631 0.096 0.405
Xe 0.539 0.762 0.920
Xe 0.051 0.944 0.136
Xe 0.052 0.444 0.861
Xe 0.025 0.581 0.137
Xe 0.028 0.081 0.859
Xe 0.539 0.262 0.076
O 0.521 0.921 0.704
O 0.523 0.763 0.290
O 0.032 0.928 0.581
O 0.033 0.761 0.413
O 0.544 0.762 0.555
O 0.543 0.929 0.437
O 0.579 0.601 0.703
O 0.519 0.421 0.292
O 0.066 0.595 0.579
O 0.031 0.428 0.416
O 0.543 0.429 0.559
O 0.552 0.594 0.436
O 0.525 0.263 0.707
O 0.577 0.101 0.293
O 0.034 0.261 0.583
O 0.066 0.095 0.417
O 0.552 0.094 0.560
O 0.544 0.261 0.441
Mo has 4 O at 1.67–1.95 Å.
Volume 21.69 Å³/atom. Energy +1.5 meV/atom.
By those neighbours, the Mo polyhedra share corners with one another and form chains; no two Xe share an anion. All the bonds between cations and anions together form isolated groups and chains.

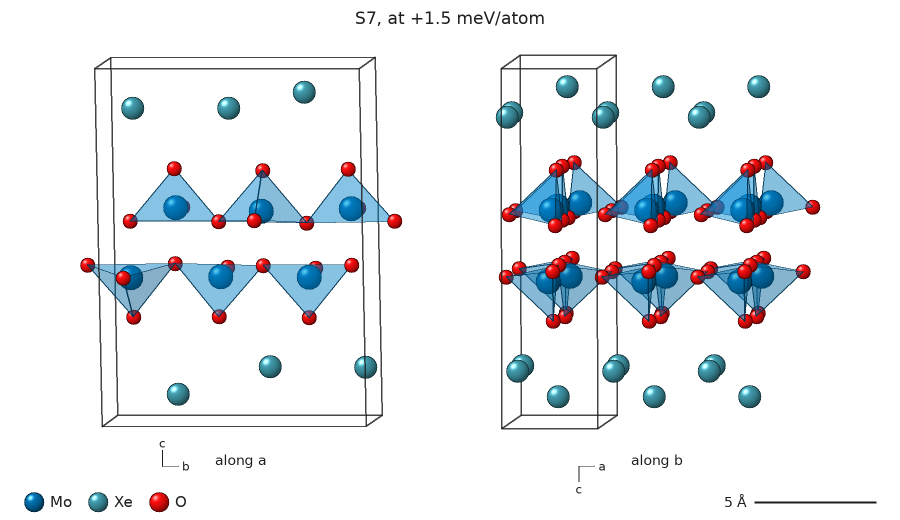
S7, at +1.5 meV/atom, seen along a (left) and along b (right), with its conventional cell outlined. Polyhedra are drawn round Mo.

S8, with 60 atoms in the cell that was calculated:
P1; a 3.975, b 16.449, c 22.007, α 68.4, β 89.3, γ 89.1
Mo 0.440 0.480 0.924
Mo 0.606 0.362 0.226
Mo 0.439 0.313 0.091
Mo 0.606 0.696 0.894
Mo 0.438 0.650 0.758
Mo 0.606 0.528 0.059
Mo 0.438 0.983 0.426
Mo 0.603 0.866 0.728
Mo 0.438 0.817 0.592
Mo 0.605 0.198 0.392
Mo 0.439 0.147 0.258
Mo 0.604 0.033 0.561
Xe 0.034 0.632 0.214
Xe 0.520 0.170 0.915
Xe 0.035 0.312 0.538
Xe 0.531 0.835 0.069
Xe 0.517 0.508 0.587
Xe 0.531 0.515 0.392
Xe 0.022 0.149 0.724
Xe 0.010 0.713 0.437
Xe 0.037 0.954 0.895
Xe 0.012 0.378 0.766
Xe 0.012 0.043 0.101
Xe 0.517 0.836 0.258
O 0.502 0.402 0.894
O 0.546 0.440 0.257
O 0.006 0.489 0.927
O 0.040 0.354 0.222
O 0.524 0.421 0.017
O 0.520 0.421 0.133
O 0.500 0.236 0.059
O 0.546 0.771 0.928
O 0.005 0.321 0.094
O 0.040 0.688 0.890
O 0.524 0.253 0.184
O 0.520 0.757 0.801
O 0.498 0.574 0.725
O 0.545 0.608 0.089
O 0.004 0.658 0.761
O 0.040 0.520 0.056
O 0.524 0.589 0.850
O 0.521 0.587 0.966
O 0.498 0.904 0.395
O 0.542 0.944 0.758
O 0.004 0.991 0.429
O 0.037 0.857 0.724
O 0.523 0.925 0.519
O 0.519 0.925 0.635
O 0.499 0.738 0.563
O 0.544 0.279 0.420
O 0.004 0.826 0.596
O 0.039 0.189 0.390
O 0.523 0.759 0.685
O 0.521 0.254 0.299
O 0.501 0.066 0.230
O 0.543 0.111 0.592
O 0.005 0.155 0.261
O 0.038 0.024 0.557
O 0.523 0.090 0.352
O 0.519 0.092 0.467
Mo has 4 O at 1.67–1.95 Å.
Volume 22.30 Å³/atom. Energy +1.6 meV/atom.
By those neighbours, the Mo polyhedra share corners with one another and form chains; no two Xe share an anion. All the bonds between cations and anions together form isolated groups and chains.

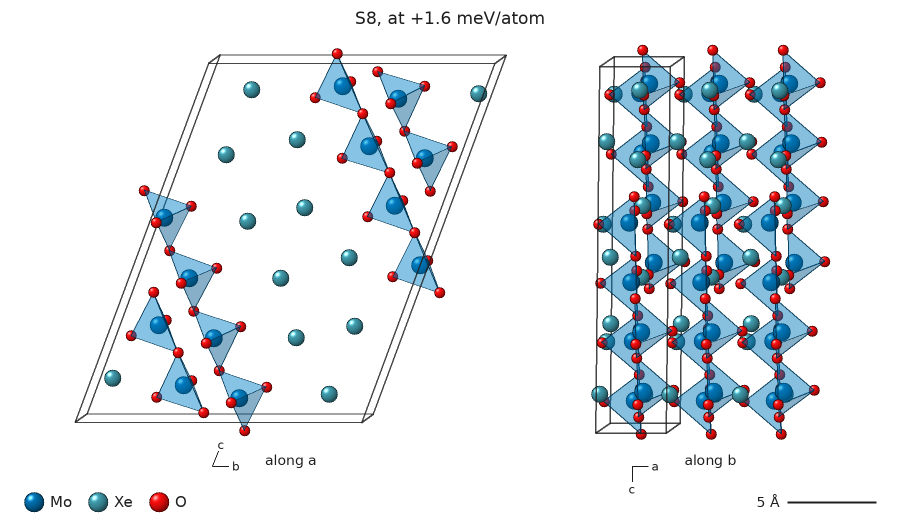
S8, at +1.6 meV/atom, seen along a (left) and along b (right), with its conventional cell outlined. Polyhedra are drawn round Mo.

S9, with 40 atoms in the cell that was calculated:
P1; a 3.966, b 7.353, c 30.899, α 96.6, β 90.6, γ 90.0
Mo 0.904 0.128 0.198
Mo 0.913 0.426 0.291
Mo 0.080 0.070 0.699
Mo 0.912 0.364 0.790
Mo 0.067 0.629 0.198
Mo 0.075 0.927 0.291
Mo 0.081 0.571 0.699
Mo 0.912 0.865 0.790
Xe 0.478 0.316 0.069
Xe 0.005 0.249 0.448
Xe 0.014 0.746 0.541
Xe 0.972 0.194 0.947
Xe 0.979 0.801 0.041
Xe 0.504 0.737 0.419
Xe 0.516 0.259 0.570
Xe 0.474 0.678 0.919
O 0.972 0.447 0.345
O 0.955 0.099 0.144
O 0.987 0.167 0.273
O 0.470 0.132 0.204
O 0.478 0.423 0.285
O 0.980 0.388 0.215
O 0.968 0.387 0.844
O 0.022 0.039 0.645
O 0.997 0.106 0.773
O 0.515 0.073 0.704
O 0.477 0.362 0.784
O 0.994 0.328 0.715
O 0.025 0.957 0.345
O 0.008 0.607 0.144
O 0.999 0.667 0.274
O 0.502 0.632 0.204
O 0.510 0.924 0.285
O 0.993 0.888 0.216
O 0.970 0.895 0.844
O 0.024 0.549 0.645
O 0.998 0.606 0.774
O 0.515 0.573 0.705
O 0.478 0.862 0.785
O 0.995 0.829 0.716
Mo has 4 O at 1.67–1.94 Å.
Volume 22.37 Å³/atom. Energy +1.7 meV/atom.
By those neighbours, the Mo polyhedra share corners with one another and form chains; no two Xe share an anion. All the bonds between cations and anions together form isolated groups and chains.

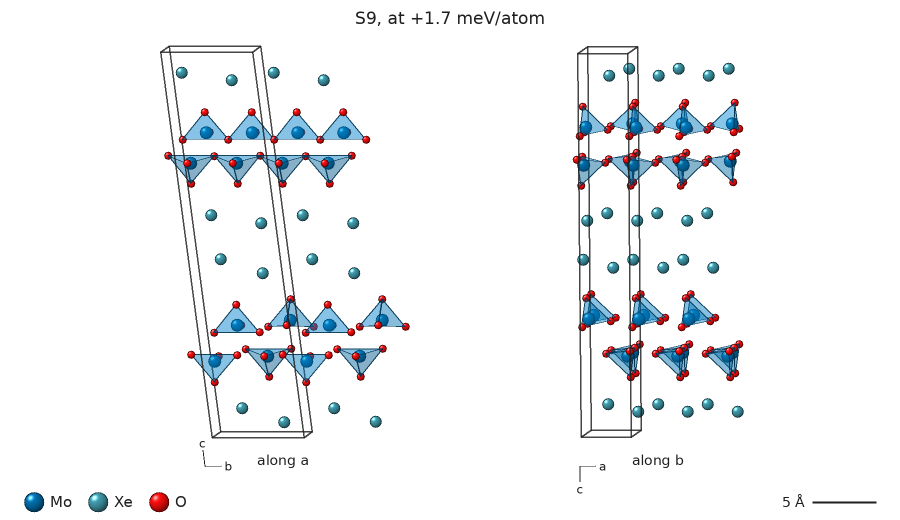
S9, at +1.7 meV/atom, seen along a (left) and along b (right), with its conventional cell outlined. Polyhedra are drawn round Mo.

S10, with 40 atoms in the cell that was calculated:
P1; a 3.966, b 14.701, c 16.320, α 109.8, β 90.6, γ 90.0
Mo 0.445 0.288 0.920
Mo 0.611 0.233 0.105
Mo 0.609 0.538 0.921
Mo 0.448 0.483 0.105
Mo 0.611 0.788 0.920
Mo 0.445 0.733 0.104
Mo 0.609 0.038 0.919
Mo 0.446 0.983 0.103
Xe 0.519 0.226 0.419
Xe 0.024 0.318 0.663
Xe 0.032 0.455 0.361
Xe 0.535 0.546 0.605
Xe 0.531 0.045 0.604
Xe 0.043 0.818 0.665
Xe 0.015 0.954 0.360
Xe 0.532 0.727 0.421
O 0.494 0.246 0.812
O 0.560 0.270 0.212
O 0.010 0.293 0.932
O 0.046 0.229 0.093
O 0.522 0.426 0.954
O 0.534 0.094 0.068
O 0.550 0.500 0.813
O 0.506 0.526 0.213
O 0.044 0.543 0.933
O 0.012 0.479 0.093
O 0.526 0.677 0.956
O 0.523 0.345 0.071
O 0.555 0.745 0.813
O 0.503 0.771 0.212
O 0.046 0.793 0.932
O 0.011 0.729 0.093
O 0.524 0.926 0.953
O 0.531 0.595 0.070
O 0.550 0.000 0.811
O 0.503 0.026 0.211
O 0.044 0.042 0.931
O 0.011 0.978 0.091
O 0.534 0.177 0.955
O 0.531 0.845 0.070
Mo has 4 O at 1.67–1.95 Å.
Volume 22.38 Å³/atom. Energy +1.7 meV/atom.
By those neighbours, the Mo polyhedra share corners with one another and form chains; no two Xe share an anion. All the bonds between cations and anions together form isolated groups and chains.

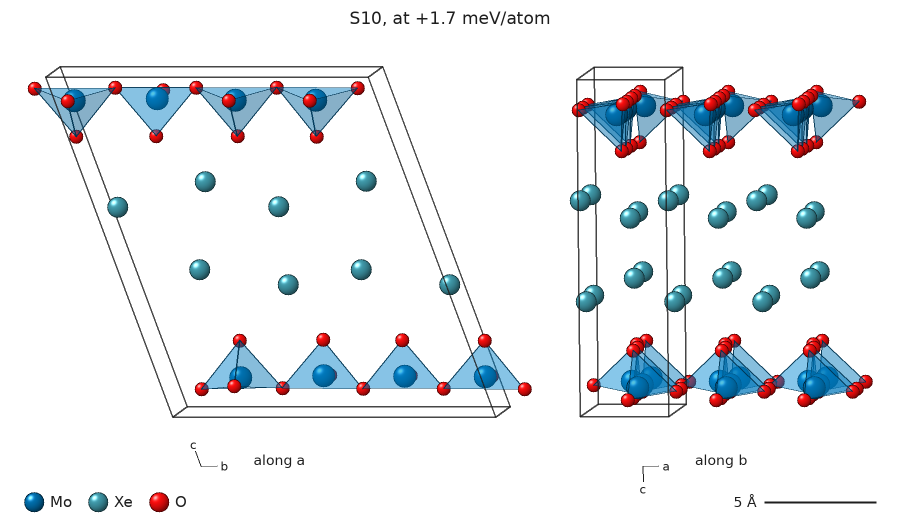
S10, at +1.7 meV/atom, seen along a (left) and along b (right), with its conventional cell outlined. Polyhedra are drawn round Mo.

S11, with 40 atoms in the cell that was calculated:
P1; a 3.966, b 14.701, c 16.248, α 71.0, β 89.5, γ 90.0
Mo 0.565 0.720 0.912
Mo 0.399 0.778 0.097
Mo 0.400 0.470 0.913
Mo 0.563 0.527 0.097
Mo 0.398 0.220 0.912
Mo 0.565 0.278 0.096
Mo 0.401 0.970 0.911
Mo 0.565 0.028 0.095
Xe 0.497 0.789 0.411
Xe 0.991 0.687 0.655
Xe 0.983 0.560 0.353
Xe 0.484 0.458 0.597
Xe 0.482 0.288 0.412
Xe 0.970 0.187 0.656
Xe 0.000 0.060 0.352
Xe 0.486 0.959 0.596
O 0.515 0.761 0.804
O 0.451 0.742 0.204
O 0.000 0.716 0.924
O 0.965 0.782 0.085
O 0.488 0.583 0.946
O 0.476 0.916 0.060
O 0.459 0.506 0.805
O 0.505 0.486 0.205
O 0.966 0.465 0.924
O 0.998 0.532 0.085
O 0.484 0.332 0.948
O 0.488 0.665 0.063
O 0.454 0.262 0.804
O 0.508 0.241 0.204
O 0.964 0.215 0.924
O 0.000 0.282 0.084
O 0.485 0.083 0.945
O 0.480 0.416 0.061
O 0.460 0.006 0.803
O 0.509 0.987 0.203
O 0.966 0.966 0.923
O 0.999 0.033 0.083
O 0.476 0.832 0.947
O 0.480 0.165 0.062
Mo has 4 O at 1.67–1.95 Å.
Volume 22.39 Å³/atom. Energy +1.7 meV/atom.
By those neighbours, the Mo polyhedra share corners with one another and form chains; no two Xe share an anion. All the bonds between cations and anions together form isolated groups and chains.

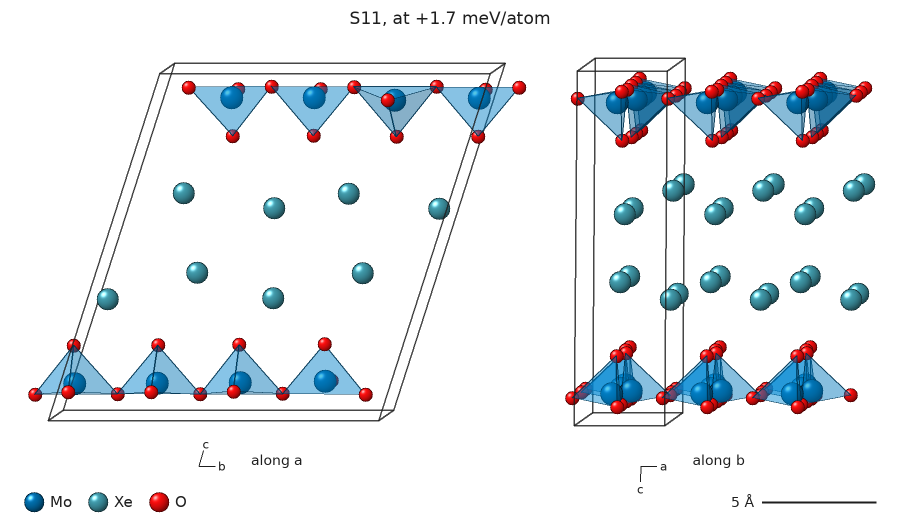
S11, at +1.7 meV/atom, seen along a (left) and along b (right), with its conventional cell outlined. Polyhedra are drawn round Mo.

S12, with 20 atoms in the cell that was calculated:
P1; a 3.972, b 7.366, c 15.489, α 90.2, β 96.5, γ 90.0
Mo 0.647 0.262 0.910
Mo 0.906 0.014 0.092
Mo 0.647 0.762 0.910
Mo 0.905 0.514 0.092
Xe 0.983 0.767 0.397
Xe 0.567 0.509 0.605
Xe 0.468 0.264 0.357
Xe 0.084 0.013 0.645
O 0.653 0.761 0.802
O 0.900 0.014 0.200
O 0.218 0.262 0.921
O 0.334 0.014 0.080
O 0.749 0.013 0.944
O 0.803 0.263 0.058
O 0.652 0.262 0.802
O 0.900 0.514 0.200
O 0.219 0.763 0.921
O 0.334 0.513 0.081
O 0.749 0.513 0.944
O 0.803 0.763 0.058
Mo has 4 O at 1.67–1.94 Å.
Volume 22.51 Å³/atom. Energy +1.9 meV/atom.
By those neighbours, the Mo polyhedra share corners with one another and form chains; no two Xe share an anion. All the bonds between cations and anions together form isolated groups and chains.

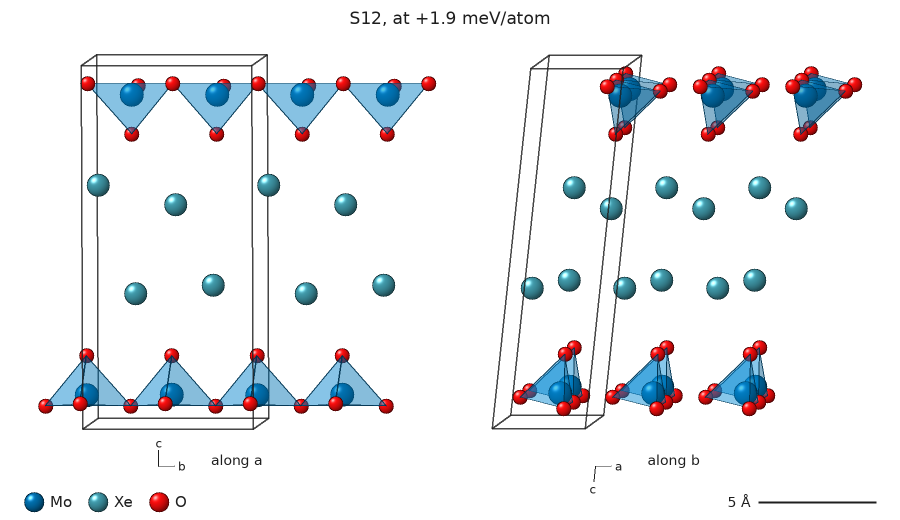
S12, at +1.9 meV/atom, seen along a (left) and along b (right), with its conventional cell outlined. Polyhedra are drawn round Mo.

S13, with 40 atoms in the cell that was calculated:
P1; a 3.977, b 14.785, c 15.245, α 104.1, β 91.0, γ 90.0
Mo 0.089 0.166 0.904
Mo 0.923 0.839 0.093
Mo 0.089 0.417 0.905
Mo 0.922 0.088 0.092
Mo 0.090 0.666 0.906
Mo 0.923 0.338 0.093
Mo 0.089 0.915 0.904
Mo 0.924 0.589 0.094
Xe 0.002 0.043 0.421
Xe 0.516 0.961 0.638
Xe 0.496 0.266 0.370
Xe 0.518 0.227 0.639
Xe 0.496 0.528 0.359
Xe 0.516 0.488 0.628
Xe 0.497 0.794 0.360
Xe 0.012 0.712 0.577
O 0.986 0.870 0.205
O 0.489 0.836 0.082
O 0.027 0.138 0.792
O 0.522 0.169 0.915
O 0.007 0.955 0.057
O 0.005 0.049 0.938
O 0.984 0.115 0.204
O 0.489 0.085 0.080
O 0.028 0.391 0.793
O 0.523 0.419 0.917
O 0.007 0.204 0.057
O 0.005 0.300 0.939
O 0.984 0.363 0.205
O 0.489 0.335 0.081
O 0.029 0.639 0.794
O 0.524 0.669 0.918
O 0.007 0.455 0.059
O 0.005 0.550 0.941
O 0.985 0.617 0.206
O 0.490 0.585 0.083
O 0.027 0.884 0.792
O 0.523 0.919 0.916
O 0.008 0.705 0.060
O 0.006 0.800 0.941
Mo has 4 O at 1.67–1.95 Å.
Volume 21.74 Å³/atom. Energy +2.0 meV/atom.
By those neighbours, the Mo polyhedra share corners with one another and form chains; no two Xe share an anion. All the bonds between cations and anions together form isolated groups and chains.

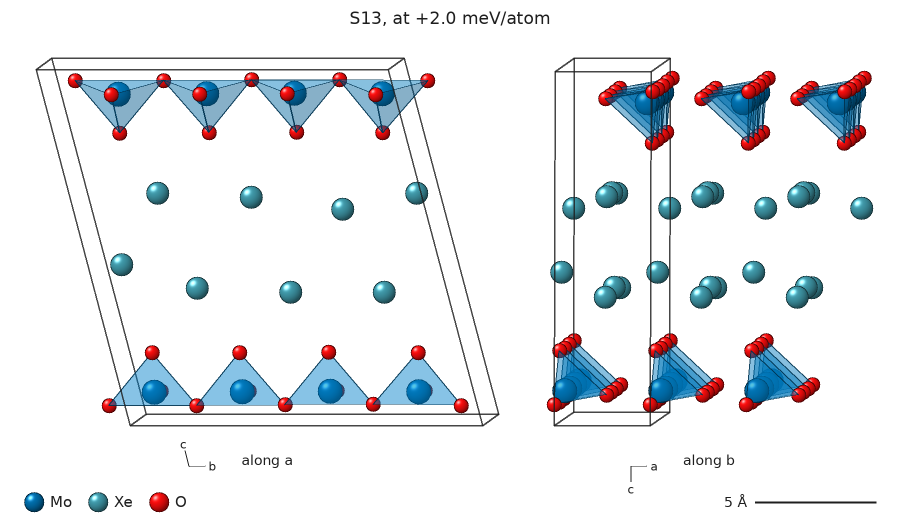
S13, at +2.0 meV/atom, seen along a (left) and along b (right), with its conventional cell outlined. Polyhedra are drawn round Mo.

S14, with 20 atoms in the cell that was calculated:
P1; a 3.972, b 7.365, c 15.458, α 88.6, β 86.6, γ 89.9
Mo 0.016 0.980 0.590
Mo 0.235 0.239 0.408
Mo 0.015 0.480 0.590
Mo 0.235 0.740 0.408
Xe 0.967 0.712 0.896
Xe 0.746 0.502 0.147
Xe 0.505 0.218 0.850
Xe 0.286 0.007 0.101
O 0.666 0.239 0.420
O 0.585 0.981 0.578
O 0.110 0.732 0.556
O 0.141 0.988 0.442
O 0.207 0.243 0.301
O 0.045 0.972 0.697
O 0.666 0.739 0.419
O 0.584 0.481 0.578
O 0.110 0.232 0.556
O 0.140 0.488 0.441
O 0.206 0.747 0.301
O 0.043 0.476 0.697
Mo has 4 O at 1.67–1.95 Å.
Volume 22.56 Å³/atom. Energy +2.1 meV/atom.

S15, with 30 atoms in the cell that was calculated:
P1; a 3.964, b 11.062, c 14.856, α 90.0, β 90.7, γ 90.0
Mo 0.928 0.251 0.901
Mo 0.928 0.085 0.093
Mo 0.089 0.585 0.901
Mo 0.926 0.420 0.091
Mo 0.091 0.919 0.903
Mo 0.925 0.751 0.090
Xe 0.492 0.267 0.359
Xe 0.004 0.085 0.575
Xe 0.996 0.586 0.418
Xe 0.495 0.404 0.634
Xe 0.492 0.904 0.359
Xe 0.521 0.767 0.636
O 0.987 0.085 0.205
O 0.493 0.085 0.081
O 0.979 0.246 0.790
O 0.493 0.251 0.914
O 0.000 0.252 0.058
O 0.005 0.085 0.940
O 0.984 0.425 0.203
O 0.491 0.419 0.079
O 0.029 0.585 0.790
O 0.524 0.585 0.913
O 0.010 0.585 0.054
O 0.004 0.418 0.936
O 0.983 0.746 0.202
O 0.490 0.751 0.078
O 0.034 0.924 0.792
O 0.526 0.919 0.916
O 0.011 0.918 0.058
O 0.007 0.752 0.936
Mo has 4 O at 1.67–1.95 Å.
Volume 21.71 Å³/atom. Energy +2.1 meV/atom.

S16, with 40 atoms in the cell that was calculated:
P1; a 3.966, b 7.355, c 30.723, α 89.5, β 89.2, γ 90.0
Mo 0.065 0.003 0.800
Mo 0.907 0.757 0.708
Mo 0.078 0.753 0.299
Mo 0.912 0.507 0.208
Mo 0.066 0.503 0.800
Mo 0.068 0.256 0.707
Mo 0.078 0.254 0.299
Mo 0.912 0.006 0.208
Xe 0.497 0.748 0.928
Xe 0.000 0.013 0.549
Xe 0.007 0.498 0.457
Xe 0.982 0.762 0.050
Xe 0.989 0.247 0.958
Xe 0.499 0.513 0.579
Xe 0.512 0.998 0.427
Xe 0.477 0.262 0.080
O 0.966 0.764 0.654
O 0.005 0.006 0.854
O 0.992 0.006 0.725
O 0.500 0.002 0.794
O 0.472 0.756 0.714
O 0.980 0.753 0.783
O 0.971 0.514 0.154
O 0.019 0.746 0.353
O 0.997 0.756 0.225
O 0.513 0.754 0.293
O 0.477 0.507 0.213
O 0.993 0.504 0.282
O 0.017 0.253 0.653
O 0.008 0.496 0.854
O 0.992 0.506 0.724
O 0.501 0.504 0.794
O 0.503 0.256 0.713
O 0.992 0.254 0.782
O 0.969 0.004 0.154
O 0.021 0.256 0.353
O 0.997 0.256 0.224
O 0.513 0.254 0.293
O 0.477 0.007 0.214
O 0.993 0.004 0.283
Mo has 4 O at 1.67–1.94 Å.
Volume 22.40 Å³/atom. Energy +2.1 meV/atom.

S17, with 40 atoms in the cell that was calculated:
P1; a 3.977, b 14.780, c 15.302, α 76.0, β 88.9, γ 90.0
Mo 0.925 0.831 0.900
Mo 0.090 0.159 0.088
Mo 0.923 0.581 0.902
Mo 0.090 0.910 0.087
Mo 0.924 0.332 0.901
Mo 0.089 0.660 0.089
Mo 0.925 0.082 0.899
Mo 0.089 0.409 0.090
Xe 0.014 0.945 0.414
Xe 0.498 0.023 0.634
Xe 0.517 0.728 0.354
Xe 0.497 0.757 0.633
Xe 0.517 0.461 0.353
Xe 0.001 0.539 0.570
Xe 0.014 0.212 0.414
Xe 0.498 0.290 0.634
O 0.028 0.130 0.200
O 0.524 0.162 0.076
O 0.987 0.857 0.789
O 0.491 0.829 0.912
O 0.006 0.044 0.052
O 0.009 0.948 0.934
O 0.028 0.885 0.199
O 0.524 0.913 0.075
O 0.985 0.606 0.791
O 0.489 0.578 0.914
O 0.006 0.794 0.054
O 0.008 0.698 0.936
O 0.027 0.633 0.201
O 0.523 0.663 0.078
O 0.986 0.364 0.790
O 0.490 0.329 0.913
O 0.005 0.543 0.056
O 0.007 0.447 0.938
O 0.025 0.378 0.201
O 0.522 0.412 0.078
O 0.988 0.111 0.788
O 0.491 0.079 0.911
O 0.005 0.293 0.054
O 0.009 0.199 0.934
Mo has 4 O at 1.67–1.95 Å.
Volume 21.82 Å³/atom. Energy +2.2 meV/atom.

S18, with 40 atoms in the cell that was calculated:
P1; a 3.974, b 14.751, c 16.502, α 66.9, β 88.8, γ 90.0
Mo 0.403 0.731 0.408
Mo 0.565 0.525 0.593
Mo 0.403 0.481 0.408
Mo 0.565 0.275 0.593
Mo 0.402 0.230 0.410
Mo 0.564 0.025 0.594
Mo 0.401 0.981 0.410
Mo 0.565 0.775 0.593
Xe 0.022 0.731 0.125
Xe 0.484 0.518 0.901
Xe 0.969 0.456 0.148
Xe 0.990 0.283 0.855
Xe 0.473 0.240 0.095
Xe 0.490 0.007 0.916
Xe 0.969 0.982 0.152
Xe 0.986 0.785 0.857
O 0.502 0.478 0.702
O 0.467 0.778 0.299
O 0.481 0.666 0.558
O 0.969 0.726 0.420
O 0.999 0.530 0.581
O 0.487 0.591 0.442
O 0.503 0.226 0.702
O 0.466 0.530 0.299
O 0.481 0.415 0.559
O 0.969 0.476 0.420
O 0.999 0.281 0.581
O 0.487 0.341 0.442
O 0.499 0.979 0.703
O 0.465 0.275 0.300
O 0.481 0.165 0.559
O 0.968 0.226 0.421
O 0.998 0.030 0.583
O 0.485 0.090 0.445
O 0.502 0.725 0.702
O 0.464 0.033 0.301
O 0.480 0.914 0.561
O 0.967 0.976 0.422
O 0.999 0.780 0.581
O 0.487 0.842 0.442
Mo has 4 O at 1.67–1.95 Å.
Volume 22.24 Å³/atom. Energy +2.2 meV/atom.

S19, with 40 atoms in the cell that was calculated:
P1; a 3.964, b 7.356, c 30.868, α 93.6, β 93.1, γ 90.0
Mo 0.036 0.978 0.798
Mo 0.835 0.706 0.706
Mo 0.796 0.108 0.299
Mo 0.582 0.834 0.207
Mo 0.874 0.478 0.798
Mo 0.997 0.207 0.706
Mo 0.797 0.609 0.299
Mo 0.581 0.334 0.208
Xe 0.019 0.770 0.950
Xe 0.849 0.414 0.548
Xe 0.811 0.899 0.456
Xe 0.567 0.542 0.055
Xe 0.512 0.261 0.931
Xe 0.361 0.922 0.578
Xe 0.298 0.391 0.426
Xe 0.078 0.051 0.074
O 0.919 0.197 0.652
O 0.005 0.992 0.852
O 0.929 0.960 0.723
O 0.468 0.977 0.792
O 0.403 0.708 0.712
O 0.941 0.724 0.781
O 0.610 0.321 0.154
O 0.767 0.117 0.353
O 0.676 0.089 0.224
O 0.228 0.107 0.293
O 0.150 0.836 0.213
O 0.702 0.854 0.281
O 0.867 0.687 0.652
O 0.952 0.493 0.852
O 0.917 0.460 0.723
O 0.436 0.476 0.792
O 0.434 0.208 0.712
O 0.953 0.224 0.781
O 0.612 0.820 0.154
O 0.767 0.627 0.353
O 0.676 0.589 0.225
O 0.228 0.607 0.293
O 0.149 0.336 0.213
O 0.702 0.354 0.282
Mo has 4 O at 1.67–1.94 Å.
Volume 22.43 Å³/atom. Energy +2.3 meV/atom.

S20, with 40 atoms in the cell that was calculated:
P1; a 3.964, b 7.355, c 30.954, α 85.7, β 87.3, γ 89.9
Mo 0.981 0.056 0.800
Mo 0.015 0.832 0.708
Mo 0.991 0.658 0.298
Mo 0.847 0.437 0.207
Mo 0.143 0.555 0.800
Mo 0.177 0.332 0.708
Mo 0.991 0.158 0.298
Mo 0.848 0.936 0.207
Xe 0.513 0.766 0.928
Xe 0.163 0.135 0.554
Xe 0.850 0.857 0.451
Xe 0.969 0.737 0.049
Xe 0.997 0.257 0.957
Xe 0.638 0.624 0.577
Xe 0.385 0.368 0.428
Xe 0.451 0.227 0.079
O 0.088 0.852 0.654
O 0.017 0.044 0.854
O 0.084 0.077 0.725
O 0.548 0.058 0.794
O 0.578 0.830 0.714
O 0.062 0.810 0.783
O 0.919 0.459 0.153
O 0.918 0.643 0.352
O 0.928 0.681 0.224
O 0.427 0.660 0.292
O 0.411 0.435 0.212
O 0.910 0.413 0.281
O 0.141 0.348 0.654
O 0.070 0.533 0.854
O 0.097 0.578 0.725
O 0.581 0.557 0.794
O 0.610 0.330 0.714
O 0.074 0.311 0.783
O 0.920 0.949 0.153
O 0.920 0.139 0.352
O 0.929 0.182 0.223
O 0.428 0.160 0.292
O 0.411 0.935 0.212
O 0.910 0.914 0.281
Mo has 4 O at 1.67–1.94 Å.
Volume 22.48 Å³/atom. Energy +2.3 meV/atom.

S21, with 60 atoms in the cell that was calculated:
P1; a 3.974, b 17.086, c 20.673, α 71.1, β 89.4, γ 89.2
Mo 0.430 0.488 0.915
Mo 0.598 0.354 0.232
Mo 0.431 0.319 0.081
Mo 0.597 0.690 0.901
Mo 0.429 0.657 0.750
Mo 0.598 0.521 0.066
Mo 0.428 0.988 0.418
Mo 0.596 0.859 0.735
Mo 0.428 0.824 0.585
Mo 0.598 0.189 0.398
Mo 0.430 0.153 0.249
Mo 0.596 0.025 0.567
Xe 0.025 0.610 0.246
Xe 0.006 0.245 0.892
Xe 0.025 0.283 0.566
Xe 0.519 0.809 0.105
Xe 0.001 0.567 0.570
Xe 0.520 0.468 0.426
Xe 0.030 0.118 0.750
Xe 0.506 0.709 0.391
Xe 0.026 0.933 0.924
Xe 0.510 0.368 0.711
Xe 0.984 0.060 0.066
Xe 0.003 0.895 0.250
O 0.492 0.421 0.872
O 0.538 0.424 0.271
O 0.996 0.496 0.919
O 0.032 0.347 0.227
O 0.515 0.425 0.010
O 0.512 0.415 0.136
O 0.490 0.249 0.041
O 0.536 0.757 0.944
O 0.997 0.327 0.085
O 0.031 0.682 0.897
O 0.515 0.257 0.177
O 0.512 0.753 0.806
O 0.488 0.587 0.710
O 0.538 0.591 0.106
O 0.995 0.664 0.754
O 0.032 0.514 0.062
O 0.514 0.595 0.846
O 0.513 0.583 0.971
O 0.489 0.916 0.381
O 0.536 0.929 0.775
O 0.995 0.996 0.422
O 0.030 0.851 0.731
O 0.513 0.929 0.514
O 0.512 0.920 0.639
O 0.489 0.753 0.545
O 0.537 0.262 0.436
O 0.995 0.831 0.589
O 0.032 0.182 0.394
O 0.514 0.762 0.680
O 0.513 0.249 0.302
O 0.491 0.082 0.210
O 0.535 0.096 0.607
O 0.996 0.160 0.253
O 0.030 0.018 0.563
O 0.514 0.092 0.345
O 0.512 0.086 0.471
Mo has 4 O at 1.67–1.95 Å.
Volume 22.13 Å³/atom. Energy +2.4 meV/atom.

S22, with 20 atoms in the cell that was calculated:
P1; a 3.971, b 7.371, c 15.383, α 91.6, β 95.2, γ 90.0
Mo 0.394 0.972 0.418
Mo 0.280 0.232 0.601
Mo 0.394 0.472 0.418
Mo 0.280 0.732 0.601
Xe 0.558 0.702 0.128
Xe 0.925 0.498 0.875
Xe 0.997 0.206 0.125
Xe 0.422 0.999 0.902
O 0.843 0.232 0.589
O 0.832 0.972 0.430
O 0.319 0.724 0.452
O 0.355 0.980 0.567
O 0.371 0.240 0.709
O 0.303 0.964 0.310
O 0.843 0.732 0.589
O 0.831 0.472 0.430
O 0.319 0.224 0.452
O 0.355 0.480 0.567
O 0.372 0.736 0.709
O 0.302 0.467 0.310
Mo has 4 O at 1.67–1.95 Å.
Volume 22.41 Å³/atom. Energy +2.5 meV/atom.

S23, with 20 atoms in the cell that was calculated:
P1; a 3.958, b 7.346, c 15.458, α 96.0, β 90.0, γ 90.1
Mo 0.547 0.400 0.595
Mo 0.385 0.605 0.409
Mo 0.386 0.899 0.594
Mo 0.546 0.106 0.409
Xe 0.467 0.720 0.909
Xe 0.469 0.287 0.095
Xe 0.967 0.206 0.851
Xe 0.968 0.801 0.153
O 0.493 0.428 0.702
O 0.439 0.577 0.302
O 0.983 0.397 0.582
O 0.949 0.609 0.421
O 0.460 0.641 0.559
O 0.471 0.364 0.445
O 0.439 0.918 0.702
O 0.493 0.088 0.302
O 0.950 0.896 0.582
O 0.982 0.109 0.422
O 0.473 0.141 0.561
O 0.459 0.864 0.443
Mo has 4 O at 1.67–1.94 Å.
Volume 22.35 Å³/atom. Energy +2.6 meV/atom.

S24, with 20 atoms in the cell that was calculated:
P-1; a 3.958, b 7.345, c 15.498, α 83.1, β 90.0, γ 89.9
Mo 2i 0.919 0.101 0.592
Mo 2i 0.081 0.600 0.593
Xe 2i 0.499 0.786 0.848
Xe 2i 0.999 0.272 0.908
O 2i 0.973 0.079 0.700
O 2i 0.483 0.104 0.580
O 2i 0.007 0.860 0.559
O 2i 0.026 0.568 0.700
O 2i 0.517 0.603 0.580
O 2i 0.994 0.360 0.557
Mo has 4 O at 1.67–1.94 Å.
Volume 22.37 Å³/atom. Energy +2.6 meV/atom.

S25, with 20 atoms in the cell that was calculated:
P1; a 3.958, b 7.347, c 15.448, α 84.6, β 90.0, γ 89.9
Mo 0.463 0.401 0.401
Mo 0.625 0.610 0.586
Mo 0.625 0.899 0.401
Mo 0.464 0.111 0.586
Xe 0.541 0.714 0.086
Xe 0.546 0.298 0.900
Xe 0.044 0.201 0.143
Xe 0.043 0.811 0.843
O 0.518 0.426 0.293
O 0.570 0.585 0.693
O 0.028 0.397 0.413
O 0.061 0.613 0.574
O 0.550 0.642 0.436
O 0.539 0.368 0.550
O 0.572 0.916 0.293
O 0.517 0.095 0.693
O 0.061 0.897 0.413
O 0.028 0.113 0.573
O 0.538 0.142 0.434
O 0.551 0.868 0.552
Mo has 4 O at 1.67–1.94 Å.
Volume 22.36 Å³/atom. Energy +2.6 meV/atom.

S26, with 60 atoms in the cell that was calculated:
P1; a 3.974, b 16.611, c 21.386, α 70.0, β 89.3, γ 89.1
Mo 0.664 0.477 0.928
Mo 0.829 0.356 0.237
Mo 0.664 0.310 0.095
Mo 0.829 0.687 0.904
Mo 0.663 0.645 0.762
Mo 0.829 0.521 0.070
Mo 0.662 0.981 0.430
Mo 0.828 0.856 0.738
Mo 0.663 0.814 0.596
Mo 0.828 0.191 0.404
Mo 0.663 0.146 0.263
Mo 0.827 0.024 0.572
Xe 0.752 0.501 0.420
Xe 0.737 0.167 0.918
Xe 0.255 0.303 0.562
Xe 0.750 0.812 0.083
Xe 0.238 0.542 0.597
Xe 0.256 0.623 0.239
Xe 0.256 0.121 0.739
Xe 0.234 0.724 0.423
Xe 0.254 0.942 0.914
Xe 0.742 0.347 0.737
Xe 0.236 0.040 0.097
Xe 0.738 0.852 0.253
O 0.726 0.401 0.893
O 0.768 0.431 0.271
O 0.230 0.485 0.932
O 0.263 0.348 0.233
O 0.748 0.417 0.022
O 0.744 0.414 0.142
O 0.725 0.235 0.061
O 0.768 0.761 0.939
O 0.229 0.318 0.099
O 0.264 0.679 0.900
O 0.747 0.252 0.190
O 0.744 0.748 0.810
O 0.725 0.570 0.726
O 0.768 0.596 0.104
O 0.229 0.653 0.765
O 0.263 0.513 0.066
O 0.747 0.584 0.855
O 0.745 0.580 0.976
O 0.723 0.906 0.395
O 0.767 0.929 0.774
O 0.228 0.989 0.434
O 0.262 0.848 0.734
O 0.747 0.921 0.524
O 0.744 0.917 0.644
O 0.723 0.739 0.560
O 0.766 0.268 0.437
O 0.228 0.822 0.599
O 0.262 0.183 0.401
O 0.747 0.753 0.689
O 0.744 0.250 0.310
O 0.725 0.069 0.229
O 0.766 0.100 0.606
O 0.229 0.154 0.266
O 0.261 0.016 0.568
O 0.747 0.087 0.357
O 0.744 0.085 0.477
Mo has 4 O at 1.67–1.95 Å.
Volume 22.11 Å³/atom. Energy +2.6 meV/atom.

S51, with 30 atoms in the cell that was calculated:
P1; a 5.384, b 8.350, c 17.242, α 77.0, β 87.4, γ 75.0
Mo 0.199 0.734 0.085
Mo 0.471 0.924 0.916
Mo 0.532 0.068 0.084
Mo 0.805 0.257 0.916
Mo 0.866 0.400 0.084
Mo 0.138 0.591 0.916
Xe 0.747 0.589 0.315
Xe 0.945 0.012 0.657
Xe 0.058 0.979 0.343
Xe 0.257 0.402 0.684
Xe 0.375 0.268 0.465
Xe 0.629 0.723 0.535
O 0.236 0.670 0.183
O 0.436 0.983 0.817
O 0.574 0.552 0.074
O 0.097 0.106 0.927
O 0.421 0.887 0.054
O 0.250 0.771 0.948
O 0.567 0.009 0.183
O 0.768 0.321 0.817
O 0.906 0.886 0.073
O 0.430 0.440 0.927
O 0.754 0.221 0.052
O 0.583 0.104 0.946
O 0.906 0.334 0.182
O 0.098 0.657 0.818
O 0.240 0.219 0.071
O 0.764 0.772 0.929
O 0.088 0.554 0.053
O 0.916 0.438 0.947
Mo has 4 O at 1.67–1.94 Å.
Volume 24.32 Å³/atom. Energy +3.7 meV/atom.
By those neighbours, the Mo polyhedra share corners with one another and form chains; no two Xe share an anion. All the bonds between cations and anions together form isolated groups and chains.

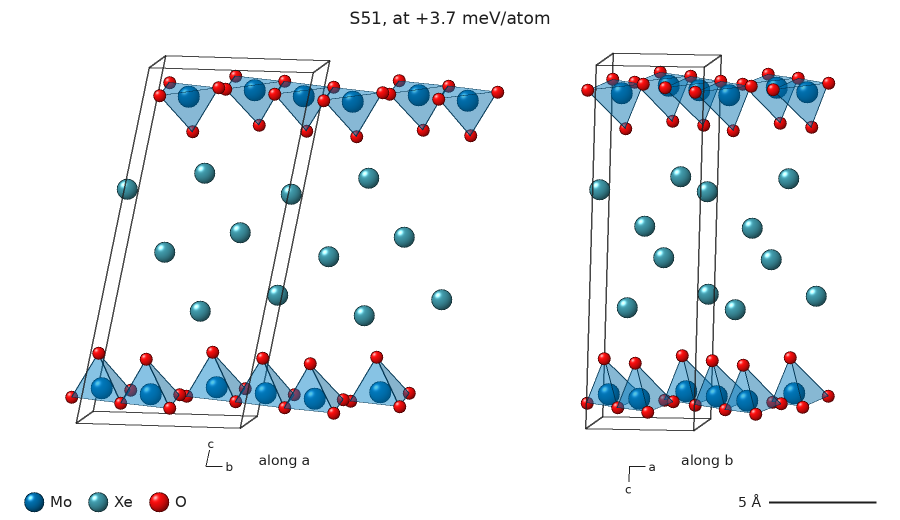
S51, at +3.7 meV/atom, seen along a (left) and along b (right), with its conventional cell outlined. Polyhedra are drawn round Mo.

S63, with 40 atoms in the cell that was calculated:
P1; a 5.390, b 10.779, c 17.371, α 104.9, β 94.0, γ 93.8
Mo 0.382 0.367 0.917
Mo 0.095 0.354 0.086
Mo 0.882 0.618 0.919
Mo 0.595 0.605 0.087
Mo 0.383 0.865 0.919
Mo 0.095 0.856 0.088
Mo 0.882 0.116 0.917
Mo 0.595 0.106 0.086
Xe 0.739 0.805 0.517
Xe 0.287 0.580 0.628
Xe 0.685 0.393 0.376
Xe 0.284 0.008 0.686
Xe 0.178 0.672 0.327
Xe 0.237 0.168 0.488
Xe 0.693 0.964 0.319
Xe 0.798 0.300 0.678
O 0.333 0.339 0.818
O 0.149 0.378 0.185
O 0.105 0.513 0.928
O 0.373 0.209 0.072
O 0.600 0.526 0.950
O 0.879 0.194 0.053
O 0.829 0.594 0.820
O 0.645 0.633 0.187
O 0.605 0.763 0.933
O 0.873 0.459 0.076
O 0.099 0.778 0.952
O 0.377 0.446 0.055
O 0.329 0.828 0.819
O 0.150 0.884 0.187
O 0.105 0.011 0.927
O 0.375 0.710 0.076
O 0.599 0.024 0.948
O 0.880 0.696 0.057
O 0.828 0.087 0.818
O 0.649 0.144 0.185
O 0.603 0.261 0.929
O 0.872 0.961 0.078
O 0.098 0.276 0.948
O 0.379 0.948 0.057
Mo has 4 O at 1.67–1.95 Å.
Volume 24.23 Å³/atom. Energy +4.3 meV/atom.
By those neighbours, the Mo polyhedra share corners with one another and form chains; no two Xe share an anion. All the bonds between cations and anions together form isolated groups and chains.

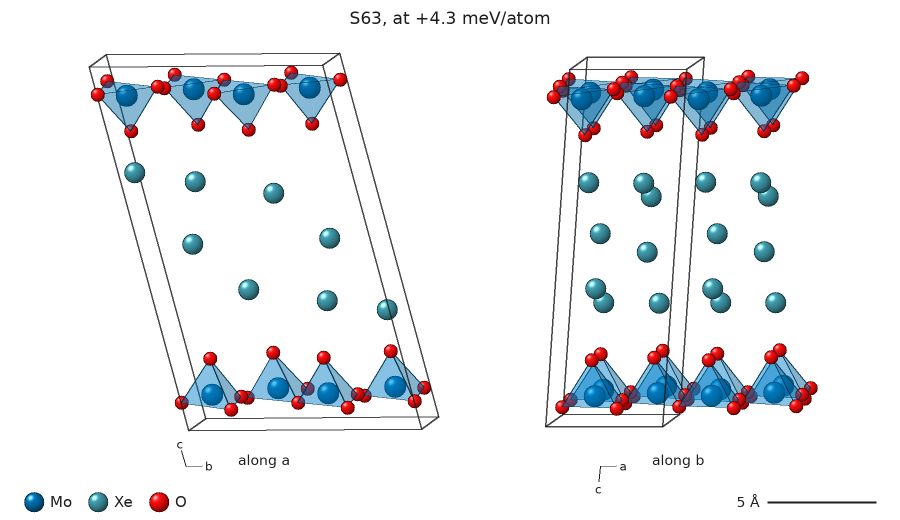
S63, at +4.3 meV/atom, seen along a (left) and along b (right), with its conventional cell outlined. Polyhedra are drawn round Mo.

S69, with 40 atoms in the cell that was calculated:
P1; a 5.385, b 10.786, c 17.591, α 75.8, β 84.1, γ 86.1
Mo 0.398 0.556 0.084
Mo 0.110 0.703 0.918
Mo 0.898 0.306 0.083
Mo 0.610 0.455 0.917
Mo 0.398 0.057 0.081
Mo 0.110 0.205 0.916
Mo 0.898 0.808 0.083
Mo 0.611 0.954 0.916
Xe 0.219 0.025 0.675
Xe 0.321 0.163 0.325
Xe 0.760 0.939 0.500
Xe 0.270 0.754 0.353
Xe 0.180 0.638 0.646
Xe 0.251 0.370 0.500
Xe 0.693 0.320 0.686
Xe 0.802 0.467 0.313
O 0.344 0.504 0.182
O 0.164 0.749 0.820
O 0.119 0.420 0.072
O 0.388 0.841 0.927
O 0.614 0.422 0.053
O 0.894 0.838 0.947
O 0.849 0.253 0.181
O 0.661 0.511 0.820
O 0.621 0.170 0.071
O 0.887 0.589 0.931
O 0.116 0.173 0.051
O 0.394 0.588 0.950
O 0.344 0.004 0.179
O 0.160 0.257 0.818
O 0.120 0.922 0.069
O 0.388 0.342 0.926
O 0.614 0.923 0.050
O 0.893 0.339 0.947
O 0.845 0.765 0.181
O 0.666 0.003 0.818
O 0.620 0.670 0.074
O 0.889 0.091 0.927
O 0.114 0.673 0.054
O 0.395 0.090 0.946
Mo has 4 O at 1.67–1.95 Å.
Volume 24.61 Å³/atom. Energy +4.5 meV/atom.
By those neighbours, the Mo polyhedra share corners with one another and form chains; no two Xe share an anion. All the bonds between cations and anions together form isolated groups and chains.

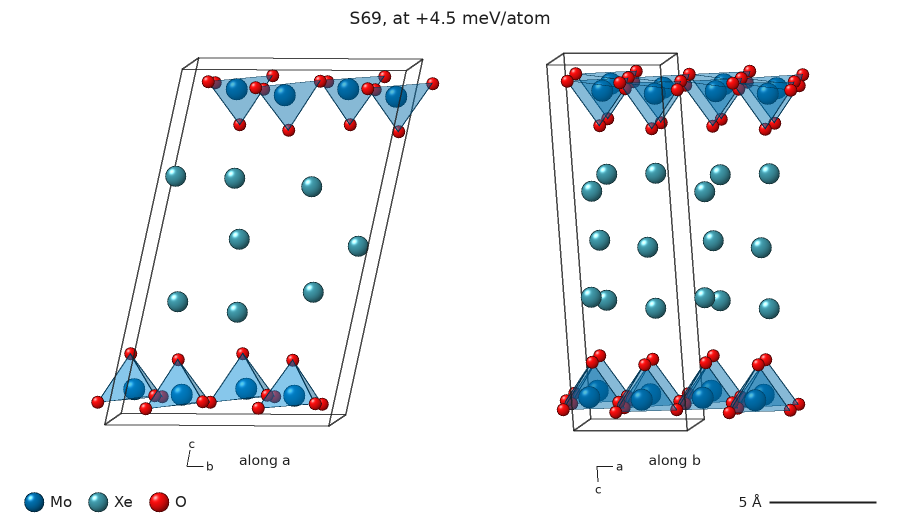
S69, at +4.5 meV/atom, seen along a (left) and along b (right), with its conventional cell outlined. Polyhedra are drawn round Mo.

S90, with 60 atoms in the cell that was calculated:
P1; a 7.878, b 11.031, c 17.578, α 77.2, β 88.1, γ 90.0
Mo 0.265 0.701 0.582
Mo 0.192 0.927 0.417
Mo 0.265 0.368 0.581
Mo 0.191 0.594 0.416
Mo 0.265 0.035 0.582
Mo 0.193 0.260 0.416
Mo 0.765 0.702 0.582
Mo 0.691 0.927 0.417
Mo 0.765 0.369 0.581
Mo 0.693 0.594 0.416
Mo 0.765 0.036 0.582
Mo 0.692 0.260 0.416
Xe 0.944 0.226 0.039
Xe 0.381 0.468 0.976
Xe 0.472 0.161 0.176
Xe 0.887 0.714 0.968
Xe 0.982 0.073 0.830
Xe 0.398 0.888 0.033
Xe 0.997 0.479 0.182
Xe 0.963 0.466 0.817
Xe 0.961 0.864 0.177
Xe 0.496 0.546 0.186
Xe 0.485 0.200 0.847
Xe 0.470 0.799 0.813
O 0.236 0.666 0.679
O 0.223 0.961 0.320
O 0.984 0.705 0.572
O 0.472 0.923 0.429
O 0.226 0.546 0.551
O 0.232 0.082 0.448
O 0.232 0.333 0.678
O 0.218 0.632 0.319
O 0.985 0.373 0.569
O 0.473 0.591 0.425
O 0.224 0.213 0.550
O 0.233 0.749 0.448
O 0.232 0.003 0.679
O 0.230 0.292 0.320
O 0.984 0.040 0.571
O 0.473 0.256 0.429
O 0.224 0.879 0.552
O 0.233 0.417 0.446
O 0.729 0.668 0.678
O 0.722 0.962 0.320
O 0.485 0.706 0.570
O 0.972 0.923 0.428
O 0.724 0.546 0.551
O 0.732 0.083 0.448
O 0.735 0.334 0.678
O 0.731 0.632 0.320
O 0.485 0.372 0.570
O 0.973 0.590 0.429
O 0.725 0.213 0.551
O 0.732 0.750 0.448
O 0.733 0.003 0.679
O 0.720 0.291 0.319
O 0.484 0.039 0.571
O 0.973 0.257 0.425
O 0.725 0.880 0.552
O 0.733 0.417 0.446
Mo has 4 O at 1.67–1.95 Å.
Volume 24.81 Å³/atom. Energy +5.3 meV/atom.
By those neighbours, the Mo polyhedra share corners with one another and form chains; no two Xe share an anion. All the bonds between cations and anions together form isolated groups and chains.

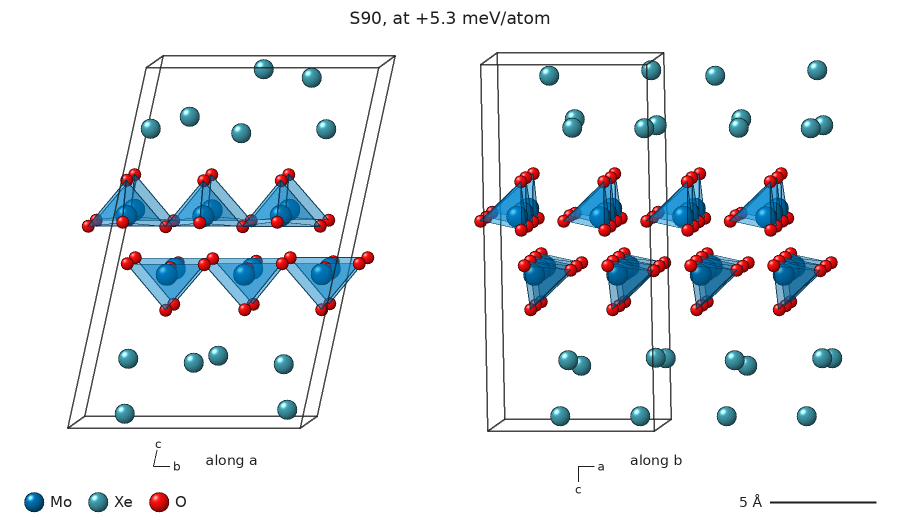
S90, at +5.3 meV/atom, seen along a (left) and along b (right), with its conventional cell outlined. Polyhedra are drawn round Mo.

S112, with 30 atoms in the cell that was calculated:
P1; a 5.380, b 8.341, c 17.819, α 88.5, β 84.6, γ 75.1
Mo 0.710 0.773 0.917
Mo 0.940 0.882 0.076
Mo 0.377 0.440 0.917
Mo 0.606 0.550 0.077
Mo 0.043 0.107 0.917
Mo 0.273 0.217 0.077
Xe 0.997 0.625 0.322
Xe 0.505 0.473 0.499
Xe 0.676 0.207 0.300
Xe 0.312 0.792 0.688
Xe 0.196 0.023 0.471
Xe 0.987 0.378 0.681
O 0.877 0.895 0.170
O 0.236 0.737 0.065
O 0.774 0.757 0.823
O 0.415 0.919 0.928
O 0.726 0.745 0.046
O 0.924 0.912 0.947
O 0.545 0.568 0.170
O 0.901 0.404 0.066
O 0.437 0.423 0.823
O 0.082 0.586 0.928
O 0.392 0.412 0.047
O 0.591 0.578 0.946
O 0.210 0.234 0.170
O 0.568 0.071 0.066
O 0.107 0.093 0.824
O 0.747 0.253 0.928
O 0.059 0.078 0.047
O 0.257 0.245 0.947
Mo has 4 O at 1.67–1.94 Å.
Volume 25.64 Å³/atom. Energy +6.0 meV/atom.
By those neighbours, the Mo polyhedra share corners with one another and form chains; no two Xe share an anion. All the bonds between cations and anions together form isolated groups and chains.

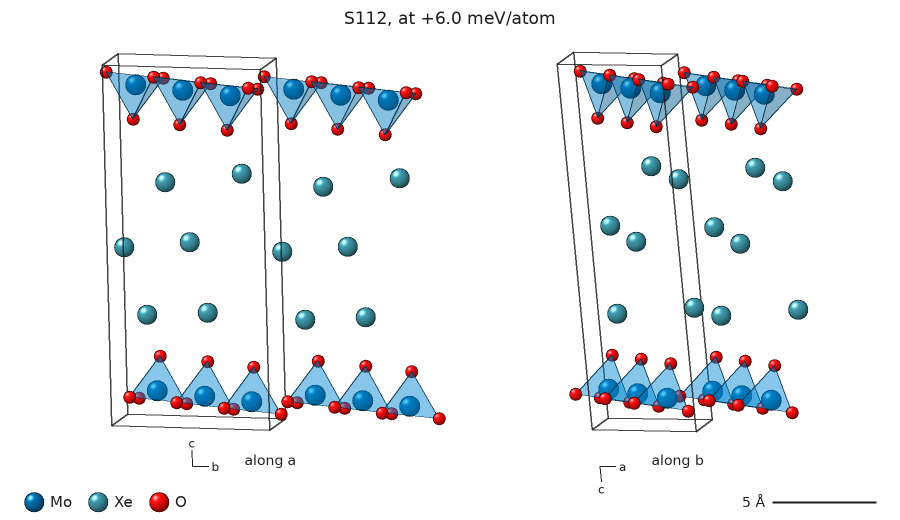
S112, at +6.0 meV/atom, seen along a (left) and along b (right), with its conventional cell outlined. Polyhedra are drawn round Mo.

S138, with 60 atoms in the cell that was calculated:
P1; a 7.843, b 11.007, c 17.870, α 95.6, β 90.2, γ 90.0
Mo 0.749 0.913 0.420
Mo 0.751 0.772 0.582
Mo 0.670 0.580 0.421
Mo 0.751 0.438 0.581
Mo 0.750 0.246 0.420
Mo 0.672 0.105 0.580
Mo 0.251 0.913 0.420
Mo 0.251 0.772 0.582
Mo 0.170 0.580 0.421
Mo 0.251 0.438 0.581
Mo 0.249 0.247 0.420
Mo 0.171 0.105 0.580
Xe 0.646 0.865 0.000
Xe 0.095 0.183 0.003
Xe 0.947 0.401 0.192
Xe 0.093 0.623 0.997
Xe 0.977 0.987 0.184
Xe 0.960 0.332 0.811
Xe 0.451 0.702 0.187
Xe 0.975 0.931 0.817
Xe 0.591 0.416 0.002
Xe 0.470 0.635 0.812
Xe 0.479 0.143 0.167
Xe 0.472 0.102 0.837
O 0.718 0.897 0.327
O 0.721 0.787 0.675
O 0.970 0.916 0.429
O 0.971 0.770 0.572
O 0.715 0.751 0.451
O 0.715 0.934 0.551
O 0.691 0.567 0.328
O 0.724 0.453 0.674
O 0.950 0.581 0.432
O 0.971 0.436 0.571
O 0.713 0.418 0.450
O 0.710 0.601 0.552
O 0.728 0.232 0.326
O 0.702 0.120 0.673
O 0.970 0.248 0.432
O 0.952 0.104 0.568
O 0.707 0.085 0.450
O 0.713 0.267 0.551
O 0.231 0.896 0.327
O 0.232 0.786 0.675
O 0.470 0.915 0.434
O 0.471 0.770 0.569
O 0.211 0.752 0.451
O 0.213 0.934 0.552
O 0.197 0.566 0.328
O 0.229 0.452 0.675
O 0.450 0.583 0.434
O 0.471 0.438 0.569
O 0.213 0.418 0.451
O 0.208 0.601 0.552
O 0.220 0.233 0.327
O 0.193 0.121 0.674
O 0.470 0.248 0.430
O 0.452 0.103 0.570
O 0.209 0.084 0.450
O 0.215 0.267 0.551
Mo has 4 O at 1.67–1.94 Å.
Volume 25.59 Å³/atom. Energy +7.2 meV/atom.
By those neighbours, the Mo polyhedra share corners with one another and form chains; no two Xe share an anion. All the bonds between cations and anions together form isolated groups and chains.

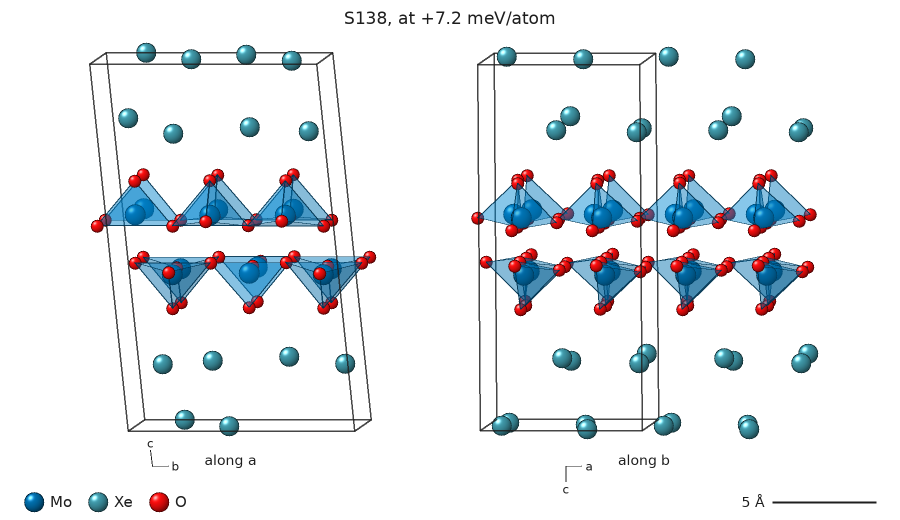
S138, at +7.2 meV/atom, seen along a (left) and along b (right), with its conventional cell outlined. Polyhedra are drawn round Mo.

S204, with 20 atoms in the cell that was calculated:
P1; a 5.382, b 5.382, c 19.428, α 93.1, β 94.1, γ 93.8
Mo 0.107 0.682 0.082
Mo 0.607 0.182 0.082
Mo 0.901 0.317 0.935
Mo 0.401 0.817 0.935
Xe 0.244 0.253 0.508
Xe 0.319 0.298 0.727
Xe 0.714 0.726 0.392
Xe 0.187 0.202 0.287
O 0.392 0.884 0.054
O 0.385 0.399 0.072
O 0.854 0.323 0.850
O 0.352 0.822 0.850
O 0.654 0.175 0.168
O 0.123 0.100 0.945
O 0.156 0.677 0.168
O 0.116 0.615 0.963
O 0.616 0.115 0.963
O 0.885 0.899 0.072
O 0.623 0.600 0.945
O 0.892 0.384 0.055
Mo has 4 O at 1.67–1.94 Å.
Volume 27.95 Å³/atom. Energy +11.0 meV/atom.
By those neighbours, the Mo polyhedra share corners with one another and form chains; no two Xe share an anion. All the bonds between cations and anions together form isolated groups and chains.

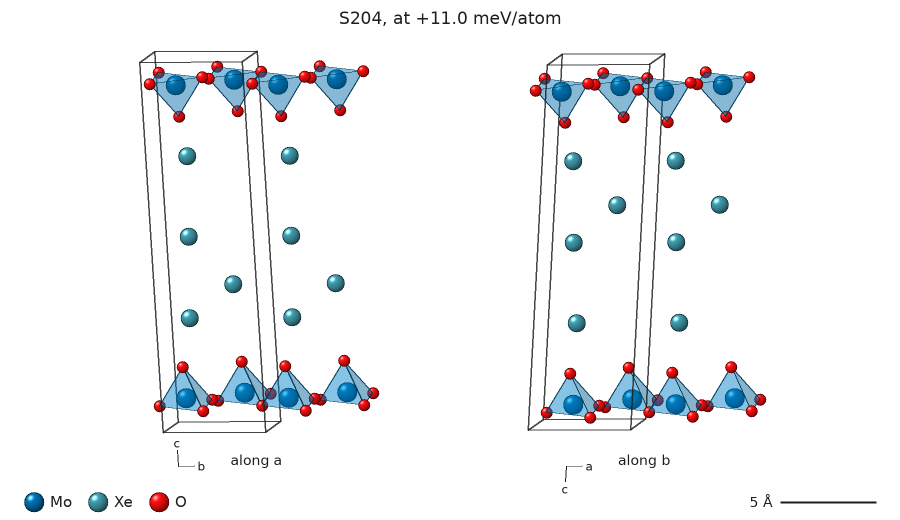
S204, at +11.0 meV/atom, seen along a (left) and along b (right), with its conventional cell outlined. Polyhedra are drawn round Mo.

The lowest state's formation energy from the elements is -1.508 eV per atom. It lies at +19.2 meV/atom against the lowest mixture of the competing phases that were tried. At 0 K in this potential, MoXeO3 is unstable against decomposition into MoO3 and Xe. In this potential, at 100 K MoXeO3 is unstable, and would split into MoO3 and Xe; at 200, 300, 450, 600, 750 and 900 K it is unstable, and would split into MoO3 and Xe gas.
